# Inelastic neutron scattering: Na5Zn3CuSi3Se3Cl18, polymorph S13

The nominal charges in Na5Zn3CuSi3Se3Cl18 are Na +1, Zn +2, Cu +1, Si +4, Se -2 and Cl -1.

The phonons here are calculated in the learned interatomic potential that was used for the structure search.

A neutron that creates a phonon loses that phonon's energy, so the scattering at each momentum transfer Q maps the spectrum. For one mode of angular frequency ω and eigenvector e, the strength is |Σ b·exp(−Q·U·Q/2)·(Q·e)/√m|²·(n + 1)·ħ/(2ω). Σ runs over the primitive cell's N atoms, b is the natural element's coherent scattering length in pymatgen's table, U the atom's mean square displacement, m its mass and n the mode's occupation. The dynamical matrix is taken at Q with the atoms' positions in its phases, so e already holds the phase factor through which the atoms interfere. S(Q, E) is the sum of the strengths in an energy bin, averaged over the directions of Q, and divided by N and by the bin's width. Modes under 0.1 THz are left out.

## Polymorph S13

The phonons are the learned potential's, from a supercell of 1551 atoms. In each of 40 shells of Q, 0.25 1/Å thick, 100 vectors were drawn at random. The table gives S(Q, E) in thousandths of fm² per meV and atom, averaged over ranges of Q in 1/Å. Empty rows are skipped. Below the optical modes the scattering comes from few of the vectors, and is the least sure. Warming fills the low modes, but its thermal factor also weakens every one-phonon line, so the warm spectrum can lie under the cold one at high energies.

| Energy (meV) | 20 K, Q 0 to 2 | 20 K, Q 2 to 4 | 20 K, Q 4 to 6 | 20 K, Q 6 to 8 | 20 K, Q 8 to 10 | 300 K, Q 2 to 10 |
| --- | --- | --- | --- | --- | --- | --- |
| 0.0 to 1.9 | 5.0 | 99.4 | 226.8 | 226.1 | 458.0 | 696.8 |
| 1.9 to 3.8 | 23.7 | 252.1 | 579.1 | 953.8 | 1350.2 | 1183.6 |
| 3.8 to 5.8 | 37.9 | 331.8 | 778.8 | 1320.3 | 1797.5 | 1083.6 |
| 5.8 to 7.7 | 23.3 | 209.5 | 488.8 | 825.4 | 1135.3 | 559.5 |
| 7.7 to 9.6 | 16.4 | 153.8 | 344.1 | 591.1 | 831.7 | 349.0 |
| 9.6 to 11.5 | 9.3 | 81.0 | 195.8 | 329.9 | 450.7 | 171.5 |
| 11.5 to 13.5 | 8.3 | 75.0 | 174.4 | 296.4 | 405.8 | 147.3 |
| 13.5 to 15.4 | 7.0 | 55.1 | 129.3 | 221.3 | 291.7 | 95.0 |
| 15.4 to 17.3 | 12.6 | 81.3 | 199.3 | 339.4 | 451.3 | 116.7 |
| 17.3 to 19.2 | 6.5 | 39.2 | 94.8 | 160.8 | 218.7 | 55.0 |
| 19.2 to 21.1 | 5.0 | 27.9 | 71.0 | 121.7 | 167.9 | 41.3 |
| 21.1 to 23.1 | 6.2 | 37.9 | 92.2 | 156.3 | 209.9 | 43.0 |
| 23.1 to 25.0 | 3.0 | 18.2 | 47.8 | 78.9 | 111.4 | 23.2 |
| 25.0 to 26.9 | 6.1 | 42.3 | 99.5 | 184.4 | 242.1 | 46.6 |
| 26.9 to 28.8 | 2.3 | 13.7 | 33.0 | 59.8 | 84.4 | 17.8 |
| 28.8 to 30.7 | 2.3 | 11.4 | 31.1 | 56.3 | 76.0 | 16.8 |
| 30.7 to 32.7 | 1.4 | 6.6 | 18.0 | 29.3 | 47.3 | 10.6 |
| 32.7 to 34.6 | 2.1 | 10.9 | 30.4 | 52.0 | 72.0 | 16.3 |
| 34.6 to 36.5 | 2.2 | 9.7 | 27.3 | 49.4 | 67.2 | 14.8 |
| 36.5 to 38.4 | 3.1 | 13.8 | 40.6 | 71.3 | 96.6 | 20.7 |
| 38.4 to 40.4 | 0.9 | 4.4 | 12.7 | 22.2 | 29.7 | 6.1 |
| 42.3 to 44.2 | 2.7 | 13.7 | 33.6 | 60.5 | 80.7 | 12.1 |
| 65.3 to 67.3 | 0.6 | 3.0 | 9.2 | 13.2 | 20.6 | 3.1 |
| 67.3 to 69.2 | 1.0 | 4.1 | 12.9 | 18.2 | 27.8 | 4.3 |
| 69.2 to 71.1 | 0.8 | 3.0 | 9.8 | 13.3 | 22.0 | 3.2 |
| 71.1 to 73.0 | 0.4 | 1.7 | 5.6 | 7.7 | 12.8 | 1.6 |
| 73.0 to 74.9 | 0.3 | 1.7 | 5.0 | 7.9 | 11.6 | 1.5 |

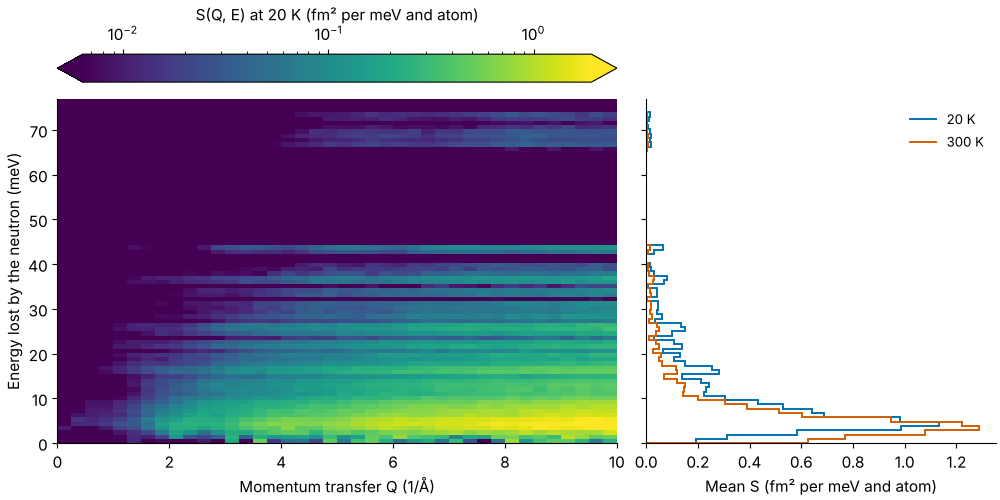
The coherent one-phonon scattering by a powder of S13 at 20 K (left, on a logarithmic scale), and its mean over Q from 2 to 10 1/Å at two temperatures (right). The speckle comes from sampling 100 vectors in each shell of Q.

These are the peaks of the mean spectrum at 20 K. A peak is a bin, 0.96 meV wide, that stands over three combined standard errors above the dip between it and any higher one. The search starts after the first bin that lies wholly above 0.1 THz, and at most the ten highest are listed.

| Energy (meV) | THz | S (fm² per meV and atom) | Standard error of S over ten batches of directions |
| --- | --- | --- | --- |
| 4.3 | 1.05 | 1.1325 | ±0.0119 |
| 13.0 | 3.14 | 0.2428 | ±0.0042 |
| 15.9 | 3.83 | 0.2817 | ±0.0024 |
| 19.7 | 4.76 | 0.1296 | ±0.0015 |
| 21.6 | 5.23 | 0.1389 | ±0.0012 |
| 25.5 | 6.16 | 0.1493 | ±0.0018 |
| 28.3 | 6.85 | 0.0611 | ±0.0010 |
| 31.2 | 7.55 | 0.0473 | ±0.0008 |
| 37.0 | 8.94 | 0.0803 | ±0.0020 |
| 43.7 | 10.57 | 0.0632 | ±0.0010 |

## Limits

As a test, six supercells were drawn from the harmonic phonons' own distribution of displacements, with zero-point motion. This is the rms force that the harmonic constants miss in them, as a share of the whole, at the first of 100, 300 and 600 K where it passes 40%. The test's supercell is smaller than the phonons', and has harmonic constants of its own. A large share need not shift an element's mean frequency much.

| T (K) | All atoms of S13 | Na | Si | Cl | Cu | Zn | Se |
| --- | --- | --- | --- | --- | --- | --- | --- |
| 300 | 39% | 60% | 24% | 44% | 51% | 33% | 35% |
| 600 | 54% | 70% | 36% | 60% | 67% | 45% | 49% |

The bars cover the sampling alone. Incoherent scattering, absorption, scattering by several phonons and the modes' widths are left out, as is which Q and E an instrument can reach. With the force constants interpolated between the supercell's own wave vectors, S13 has imaginary modes down to 0.11i THz, which are left out of any sum that meets them. At q = (1/8, 0, 0) in the conventional cell's reciprocal axes, interpolation gives 0.11i THz, and a supercell that holds that wave vector gives 0.15 THz. So that mode is an artefact of the interpolation. In S13 54% of the rms force at 600 K isn't harmonic, so its values at that temperature and above are rough. For Na in S13 60% of the rms force isn't harmonic at 300 K, so that element's motion is rough from there. No separate long-range electric term is added to the phonons, so the splitting of longitudinal from transverse optical modes is missing at Γ and rough near it.
